# The orderings of NaZn2AsSe on framework F2

The nominal charges in NaZn2AsSe are Na +1, Zn +2, As -3 and Se -2. This lists ways in which its elements can be arranged on one framework, each relaxed, atoms and cell together. These energies come from a learned interatomic potential, not from DFT, and are for static structures at zero pressure.

Framework F2 was taken from state S119. In its cell of 30 atoms, As and Se share sites, which gives 924 arrangements. With the shared sites taken as alike it has space group R3m, and 6 symmetry operations map the cell on itself. Symmetry leaves 924 distinct ones, and all were relaxed. In 180 the atoms left the framework as they relaxed.

The mean cell, in Å and degrees: a 4.125, b 4.126, c 43.916, α 92.7, β 90.0, γ 60.0
Its other atoms, in fractional coordinates:
Na 0.924 0.151 0.227
Na 0.870 0.261 0.392
Na 0.703 0.594 0.892
Na 0.649 0.703 0.054
Na 0.813 0.373 0.559
Na 0.759 0.482 0.724
Zn 0.624 0.750 0.124
Zn 0.276 0.447 0.172
Zn 0.571 0.858 0.287
Zn 0.223 0.555 0.333
Zn 0.405 0.190 0.785
Zn 0.056 0.887 0.831
Zn 0.350 0.300 0.950
Zn 0.002 0.996 0.995
Zn 0.516 0.969 0.453
Zn 0.167 0.666 0.499
Zn 0.460 0.079 0.618
Zn 0.112 0.776 0.664
The shared sites:
1 0.964 0.070 0.104
2 0.606 0.788 0.183
3 0.243 0.514 0.271
4 0.551 0.899 0.348
5 0.077 0.846 0.768
6 0.385 0.230 0.845
7 0.023 0.955 0.933
8 0.330 0.340 0.011
9 0.188 0.624 0.437
10 0.495 0.009 0.514
11 0.132 0.735 0.602
12 0.440 0.120 0.680

Each line gives the elements on the shared sites in that order, the space group before relaxing if it isn't P1, the number of arrangements that symmetry makes the same as this one, the relaxed volume in Å³/atom, and the energy in meV per atom above the lowest state of NaZn2AsSe that the search found. These are the 100 lowest of the 924, in no order.

Se As As As Se As As Se Se Se As Se, R3m, ×1, 21.51, +67.7
As Se As Se Se As Se As As Se As Se, R3m, ×1, 21.45, +7.7, left the framework
Se As As As As Se As Se Se Se Se As, R3m, ×1, 21.51, +67.5
As Se As Se As Se Se As As Se Se As, R3m, ×1, 21.40, +6.2, left the framework
As Se Se As As Se As Se As Se Se As, R3m, ×1, 21.40, +6.4, left the framework
As Se Se As Se As As Se As Se As Se, R3m, ×1, 21.39, +6.0, left the framework
Se As As Se As As Se Se Se As As Se, R3m, ×1, 21.51, +67.9
Se As As Se As Se As Se Se As Se As, R3m, ×1, 21.39, +6.8
Se As As Se Se As As Se Se As As Se, R3m, ×1, 21.37, +5.7
Se Se As As Se As As Se As Se Se As, R3m, ×1, 21.38, +67.9
Se As Se As Se As Se As Se As As Se, R3m, ×1, 21.38, +6.1
As Se Se Se Se As As Se As As As Se, R3m, ×1, 21.59, +67.1, left the framework
Se As Se As As Se Se As Se As Se As, R3m, ×1, 21.39, +6.4
As Se As Se Se As As Se Se As Se As, R3m, ×1, 21.43, +7.5, left the framework
As Se As Se As Se As Se Se As As Se, R3m, ×1, 21.41, +6.4, left the framework
As Se Se As As Se Se As Se As As Se, R3m, ×1, 21.40, +6.4, left the framework
As Se Se As Se As Se As Se As Se As, R3m, ×1, 21.37, +5.6, left the framework
As Se Se As As As Se As As Se Se Se, R3m, ×1, 21.54, +67.3, left the framework
As Se Se As Se Se As As Se As As Se, R3m, ×1, 21.55, +67.0, left the framework
Se As As Se As Se Se As As Se As Se, R3m, ×1, 21.42, +7.6
As Se Se As Se As Se As Se Se As As, R3m, ×1, 21.49, +67.0, left the framework
Se Se As As Se As Se As Se As As Se, R3m, ×1, 21.34, +67.9
Se As As Se Se As Se As As Se Se As, R3m, ×1, 21.45, +8.3
Se As Se As Se As As Se As Se Se As, R3m, ×1, 21.36, +5.9
Se As Se As As Se As Se As Se As Se, R3m, ×1, 21.42, +7.1
Se As Se As As As Se Se As Se Se As, R3m, ×1, 21.57, +67.9
As Se Se As Se Se As As Se As Se As, R3m, ×1, 21.50, +66.8, left the framework
As Se Se As Se As Se As Se As As Se, R3m, ×1, 21.25, +31.9
As Se Se As As Se Se As Se As Se As, R3m, ×1, 21.38, +5.8, left the framework
As Se As Se As Se As Se Se As Se As, R3m, ×1, 21.42, +7.1, left the framework
As Se As Se Se As As Se Se As As Se, R3m, ×1, 21.39, +6.1, left the framework
Se As Se As Se As As Se As As Se Se, R3m, ×1, 21.56, +67.7
As Se As Se As Se As Se Se Se As As, R3m, ×1, 21.62, +67.9, left the framework
Se As Se As As Se As Se As Se Se As, R3m, ×1, 21.38, +6.2
Se As Se As Se As As Se As Se As Se, R3m, ×1, 21.38, +6.2
Se As As Se Se As Se As As Se As Se, R3m, ×1, 21.46, +8.7
Se As As Se As Se Se As As Se Se As, R3m, ×1, 21.39, +6.8
As Se Se As As Se Se As Se Se As As, R3m, ×1, 21.52, +66.5, left the framework
As Se Se As As As As Se Se As Se Se, R3m, ×1, 21.54, +67.6, left the framework
As Se Se As Se As As Se As Se Se As, R3m, ×1, 21.39, +6.0, left the framework
As Se Se As As Se As Se As Se As Se, R3m, ×1, 21.43, +7.2, left the framework
As Se As Se As Se Se As As Se As Se, R3m, ×1, 21.41, +6.6, left the framework
Se As As As As Se As Se Se Se As Se, R3m, ×1, 21.48, +67.3
As Se As Se Se As Se As As Se Se As, R3m, ×1, 21.44, +7.7, left the framework
As Se As Se As As Se As Se As Se Se, R3m, ×1, 21.53, +67.6, left the framework
Se As Se As As Se Se As Se As As Se, R3m, ×1, 21.43, +7.6
Se As Se As Se As Se As Se As Se As, R3m, ×1, 21.41, +6.1
Se As As Se Se As As Se Se As Se As, R3m, ×1, 21.42, +7.0
Se As As Se As Se As Se Se As As Se, R3m, ×1, 21.38, +6.2
Se Se As As As Se As Se As Se Se As, R3m, ×1, 21.39, +67.9
Se As As Se As As Se Se Se As Se As, R3m, ×1, 21.57, +68.0
Se As Se As Se As As Se Se As Se As, R3m, ×1, 21.42, +6.8
As Se Se Se Se As Se As As As Se As, R3m, ×1, 21.52, +67.2, left the framework
Se As Se As As Se As Se Se As As Se, R3m, ×1, 21.45, +8.0
Se As As Se As Se Se As Se As As Se, R3m, ×1, 21.38, +6.4
Se As As Se Se As Se As Se As Se As, R3m, ×1, 21.43, +6.9
As Se Se As Se Se As As As As Se Se, R3m, ×1, 21.23, +66.6, left the framework
As Se As As As As As Se Se Se Se Se, R3m, ×1, 21.26, +67.8, left the framework
As Se Se As As Se Se As As Se As Se, R3m, ×1, 21.42, +6.9, left the framework
As Se Se As Se As Se As As Se Se As, R3m, ×1, 21.38, +5.8, left the framework
As Se Se As Se Se As As As Se As Se, R3m, ×1, 21.60, +67.9, left the framework
As Se Se As As As Se As Se As Se Se, R3m, ×1, 21.48, +66.6, left the framework
As Se As Se Se As As Se As Se Se As, R3m, ×1, 21.43, +7.2, left the framework
As Se As Se As Se As Se As Se As Se, R3m, ×1, 21.41, +6.3, left the framework
Se As Se As Se As Se As As Se As Se, R3m, ×1, 21.43, +7.7
Se As Se As As Se Se As As Se Se As, R3m, ×1, 21.39, +6.4
As Se As Se As Se Se As Se Se As As, R3m, ×1, 21.56, +66.9, left the framework
Se As As Se As Se As Se As Se Se As, R3m, ×1, 21.35, +5.7
Se As As Se Se As As Se As Se As Se, R3m, ×1, 21.39, +6.5
As Se Se As As Se As Se Se As Se As, R3m, ×1, 21.45, +8.0, left the framework
As Se Se As Se As As Se Se As As Se, R3m, ×1, 21.25, +32.3
As Se As Se Se Se As As Se As Se As, R3m, ×1, 21.55, +67.4, left the framework
As Se As Se Se As Se As Se As As Se, R3m, ×1, 21.40, +6.0, left the framework
As Se As Se As Se Se As Se As Se As, R3m, ×1, 21.37, +5.6, left the framework
Se Se As As Se As As Se Se As As Se, R3m, ×1, 21.35, +67.8
Se As As Se Se As As Se As Se Se As, R3m, ×1, 21.39, +6.9
As Se Se As Se As As Se Se Se As As, R3m, ×1, 21.53, +67.6, left the framework
Se As As Se As Se As Se As Se As Se, R3m, ×1, 21.37, +6.2
Se As As Se As As Se Se As Se Se As, R3m, ×1, 21.53, +67.5
Se As As Se Se Se As Se Se As As As, R3m, ×1, 21.52, +67.4
Se As Se As As Se Se As As Se As Se, R3m, ×1, 21.46, +8.3
Se As Se As Se As Se As As Se Se As, R3m, ×1, 21.41, +6.5
As Se As Se As Se Se As Se As As Se, R3m, ×1, 21.37, +5.6, left the framework
As Se As Se Se As Se As Se As Se As, R3m, ×1, 21.41, +6.7, left the framework
As Se As Se Se Se As As Se As As Se, R3m, ×1, 21.57, +67.1, left the framework
As Se Se As As As As Se As Se Se Se, R3m, ×1, 21.58, +67.2, left the framework
As Se Se As Se As As Se Se As Se As, R3m, ×1, 21.41, +6.9, left the framework
Se As As Se As Se As Se As As Se Se, R3m, ×1, 21.47, +67.3
As Se Se As As Se As Se Se As As Se, R3m, ×1, 21.46, +8.0, left the framework
Se As As Se Se As Se As Se As As Se, R3m, ×1, 21.39, +6.8
Se As As Se As Se Se As Se As Se As, R3m, ×1, 21.36, +6.0
As Se Se Se As Se Se As As As Se As, R3m, ×1, 21.53, +66.6, left the framework
Se As Se As As Se As Se Se As Se As, R3m, ×1, 21.45, +7.9
As Se Se Se Se As Se As As As As Se, R3m, ×1, 21.56, +66.2, left the framework
Se As Se As Se As As Se Se As As Se, R3m, ×1, 21.40, +6.3
As Se As Se As Se As Se As Se Se As, R3m, ×1, 21.39, +6.0, left the framework
As Se As Se Se As As Se As Se As Se, R3m, ×1, 21.40, +6.5, left the framework
As Se Se As Se Se As As As Se Se As, R3m, ×1, 21.54, +67.0, left the framework
As Se Se As Se As Se As As Se As Se, R3m, ×1, 21.40, +6.4, left the framework
As Se Se As As Se Se As As Se Se As, R3m, ×1, 21.36, +5.4, left the framework

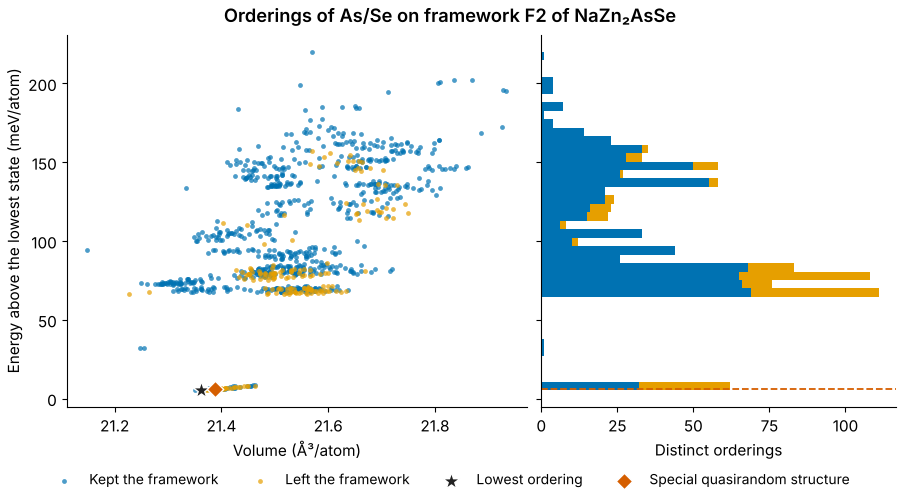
The 924 distinct orderings of As/Se in the 30-atom cell of framework F2 lie from +5.4 to +220.2 meV/atom once relaxed. The special quasirandom structure lies at +6.1. The mean over all arrangements is +100.6. In 180 the atoms left the framework.
